# Powder patterns and thermal motion: Sr5Ti9Hg3PbO27, polymorph F3

DFT here is VASP in r²SCAN+rVV10.

The nominal charges in Sr5Ti9Hg3PbO27 are Sr +2, Ti +4, Hg +2, Pb +2 and O -2.

The phonons here are calculated in the learned interatomic potential that was used for the structure search.

A powder pattern is how a laboratory would recognise the phase. The lines' places follow from the cell by Bragg's law, λ = 2d sin θ, and their strengths from the structure factor F = Σ f·exp(−2π² g·U·g)·exp(2πi g·r), summed over the atoms. Here g is the reciprocal vector of length 1/d, r an atom's place, U its tensor of mean square displacements, and f its scattering strength. For X-rays f starts at the atomic number and falls with sin θ/λ, and for neutrons it's a fixed length, which doesn't grow with the atomic number. Both come from standard tables for neutral, natural atoms. The wavelength is set to λ = 1.5406 Å (copper Kα₁) throughout.

Polymorph F3 is an ensemble of orderings. Patterns were simulated for ordering F3-13 (P1, 45 atoms) and ordering F3-1 (P1, 45 atoms), which stand for 53% and 42% of its weight at 300 K, each for itself and for any uncalculated orderings that are assigned to it. The drawn pattern is their sum with those weights. Each is a periodic ordering, so disorder within a crystal isn't included.

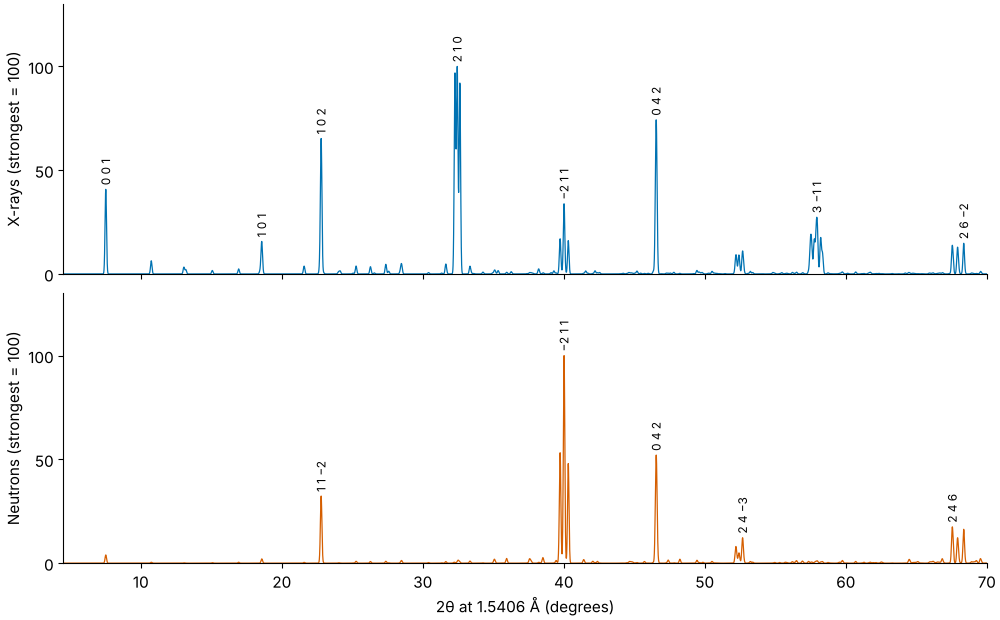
The calculated powder pattern of ordering F3-13 and ordering F3-1, added by their weights as separate crystallites, for X-rays (top) and neutrons (bottom). Lines are given a full width of 0.12°, and some strong peaks are labelled, in the conventional cell of ordering F3-13, by the reflection that adds the most at their top.

## Ordering F3-13

DFT's static cell, in P1, has a = 5.498, b = 8.646 and c = 11.743 Å, with α = 89.3°, β = 89.9° and γ = 71.5°. The thermal strain comes from the learned potential's phonons in twelve strained cells. To first order it is the elastic compliance times Σ E·γ/V, where E is a mode's energy with its zero-point part, γ its Grüneisen tensor and V the volume. At 300 K that gives 0.31%, 0.41% and 0.03% along a, b and c. The cell then has a = 5.515, b = 8.681 and c = 11.747 Å, with α = 89.4°, β = 89.9° and γ = 71.5°, which is 0.7% larger in volume. The fractional coordinates are left as DFT's.

### Thermal motion

An atom of mass m has U = Σ E·e·e*/(m·ω²), averaged over the mesh's wave vectors and summed over the branches, where E is a mode's energy with its zero-point part and e the atom's part of its eigenvector. These come from the learned potential's harmonic phonons, on a mesh of 10×6×4. A finite mesh misses a little of the longest waves' motion. At 300 K the distinct sites have the following, in Å², with B = 8π²U for the mean.

| Element and Wyckoff letter | x | y | z | Least U | Middle | Greatest | Mean U | B |
| --- | --- | --- | --- | --- | --- | --- | --- | --- |
| O a | 0.6178 | 0.5570 | 0.8408 | 0.0038 | 0.0068 | 0.0098 | 0.0068 | 0.54 |
| O a | 0.4083 | 0.3053 | 0.8768 | 0.0037 | 0.0085 | 0.0151 | 0.0091 | 0.72 |
| O a | 0.8354 | 0.0322 | 0.9322 | 0.0041 | 0.0070 | 0.0116 | 0.0076 | 0.60 |
| O a | 0.9060 | 0.7254 | 0.5870 | 0.0040 | 0.0067 | 0.0085 | 0.0064 | 0.51 |
| O a | 0.9604 | 0.4040 | 0.6647 | 0.0044 | 0.0075 | 0.0094 | 0.0071 | 0.56 |
| O a | 0.7066 | 0.1645 | 0.7054 | 0.0042 | 0.0074 | 0.0127 | 0.0081 | 0.64 |
| O a | 0.4638 | 0.7842 | 0.3970 | 0.0040 | 0.0067 | 0.0107 | 0.0072 | 0.56 |
| O a | 0.3093 | 0.5078 | 0.4487 | 0.0036 | 0.0079 | 0.0122 | 0.0079 | 0.63 |
| O a | 0.7721 | 0.2544 | 0.4864 | 0.0036 | 0.0066 | 0.0073 | 0.0058 | 0.46 |
| O a | 0.3060 | 0.1940 | 0.5163 | 0.0040 | 0.0080 | 0.0106 | 0.0075 | 0.60 |
| O a | 0.1060 | 0.9605 | 0.5502 | 0.0037 | 0.0092 | 0.0123 | 0.0084 | 0.66 |
| O a | 0.4705 | 0.6484 | 0.6205 | 0.0039 | 0.0069 | 0.0106 | 0.0072 | 0.56 |
| O a | 0.6506 | 0.3598 | 0.2759 | 0.0035 | 0.0074 | 0.0094 | 0.0068 | 0.54 |
| O a | 0.5734 | 0.0725 | 0.3273 | 0.0034 | 0.0085 | 0.0095 | 0.0071 | 0.56 |
| O a | 0.9754 | 0.7900 | 0.3703 | 0.0034 | 0.0065 | 0.0089 | 0.0063 | 0.50 |
| O a | 0.1045 | 0.4637 | 0.0485 | 0.0041 | 0.0091 | 0.0097 | 0.0076 | 0.60 |
| O a | 0.9912 | 0.1837 | 0.1146 | 0.0034 | 0.0092 | 0.0099 | 0.0075 | 0.59 |
| O a | 0.3627 | 0.9059 | 0.1798 | 0.0035 | 0.0081 | 0.0087 | 0.0068 | 0.53 |
| O a | 0.8632 | 0.9080 | 0.1532 | 0.0036 | 0.0079 | 0.0086 | 0.0067 | 0.53 |
| O a | 0.7730 | 0.6280 | 0.2170 | 0.0034 | 0.0095 | 0.0105 | 0.0078 | 0.61 |
| O a | 0.1594 | 0.3440 | 0.2830 | 0.0038 | 0.0079 | 0.0092 | 0.0070 | 0.55 |
| O a | 0.3517 | 0.0286 | 0.9626 | 0.0036 | 0.0072 | 0.0111 | 0.0073 | 0.58 |
| O a | 0.2369 | 0.7397 | 0.0040 | 0.0035 | 0.0112 | 0.0120 | 0.0089 | 0.70 |
| O a | 0.6043 | 0.4495 | 0.0533 | 0.0036 | 0.0074 | 0.0101 | 0.0070 | 0.56 |
| O a | 0.2125 | 0.0873 | 0.7457 | 0.0040 | 0.0075 | 0.0080 | 0.0065 | 0.51 |
| O a | 0.6476 | 0.8556 | 0.7772 | 0.0036 | 0.0115 | 0.0138 | 0.0096 | 0.76 |
| O a | 0.0925 | 0.6201 | 0.8121 | 0.0042 | 0.0075 | 0.0115 | 0.0077 | 0.61 |
| Ti a | 0.2129 | 0.7472 | 0.5047 | 0.0035 | 0.0042 | 0.0052 | 0.0043 | 0.34 |
| Ti a | 0.6752 | 0.8534 | 0.2836 | 0.0033 | 0.0034 | 0.0056 | 0.0041 | 0.32 |
| Ti a | 0.1212 | 0.9605 | 0.0623 | 0.0036 | 0.0043 | 0.0053 | 0.0044 | 0.35 |
| Ti a | 0.8930 | 0.4030 | 0.1746 | 0.0033 | 0.0038 | 0.0050 | 0.0040 | 0.32 |
| Ti a | 0.3447 | 0.5171 | 0.9466 | 0.0033 | 0.0050 | 0.0056 | 0.0046 | 0.37 |
| Ti a | 0.7699 | 0.6391 | 0.7251 | 0.0034 | 0.0053 | 0.0059 | 0.0049 | 0.38 |
| Ti a | 0.5488 | 0.0721 | 0.8398 | 0.0036 | 0.0053 | 0.0059 | 0.0049 | 0.39 |
| Ti a | 0.9910 | 0.1849 | 0.6199 | 0.0038 | 0.0043 | 0.0057 | 0.0046 | 0.36 |
| Ti a | 0.4630 | 0.2947 | 0.4007 | 0.0032 | 0.0043 | 0.0050 | 0.0042 | 0.33 |
| Sr a | 0.8303 | 0.5254 | 0.4467 | 0.0048 | 0.0059 | 0.0073 | 0.0060 | 0.47 |
| Sr a | 0.2842 | 0.6256 | 0.2234 | 0.0053 | 0.0061 | 0.0070 | 0.0061 | 0.49 |
| Sr a | 0.0696 | 0.0712 | 0.3396 | 0.0051 | 0.0055 | 0.0079 | 0.0062 | 0.49 |
| Sr a | 0.5031 | 0.1851 | 0.1185 | 0.0051 | 0.0058 | 0.0067 | 0.0059 | 0.47 |
| Sr a | 0.9474 | 0.2911 | 0.8951 | 0.0048 | 0.0059 | 0.0067 | 0.0058 | 0.46 |
| Hg a | 0.3850 | 0.4119 | 0.6716 | 0.0063 | 0.0080 | 0.0118 | 0.0087 | 0.69 |
| Hg a | 0.1619 | 0.8513 | 0.7812 | 0.0045 | 0.0095 | 0.0108 | 0.0083 | 0.65 |
| Hg a | 0.6041 | 0.9626 | 0.5591 | 0.0045 | 0.0098 | 0.0109 | 0.0084 | 0.67 |
| Pb a | 0.7338 | 0.7386 | 0.0071 | 0.0098 | 0.0125 | 0.0140 | 0.0121 | 0.95 |

| T (K) | Mean U of O | Mean U of Ti | Mean U of Sr | Mean U of Hg | Mean U of Pb |
| --- | --- | --- | --- | --- | --- |
| 0 | 0.0034 | 0.0015 | 0.0015 | 0.0012 | 0.0015 |
| 100 | 0.0040 | 0.0021 | 0.0024 | 0.0030 | 0.0042 |
| 200 | 0.0055 | 0.0032 | 0.0041 | 0.0057 | 0.0081 |
| 300 | 0.0074 | 0.0044 | 0.0060 | 0.0085 | 0.0121 |
| 400 | 0.0094 | 0.0058 | 0.0079 | 0.0112 | 0.0161 |
| 600 | 0.0136 | 0.0085 | 0.0118 | 0.0168 | 0.0241 |
| 900 | 0.0201 | 0.0126 | 0.0176 | 0.0252 | 0.0361 |

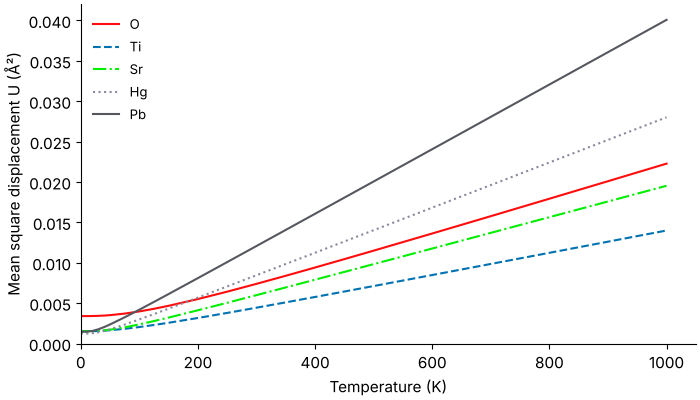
The harmonic mean square displacement along one direction in ordering F3-13, averaged over directions and over each element's atoms. What remains at 0 K is zero-point motion.

### The strongest X-ray line, worked through

For 0 1 −4, d = 2.7559 Å, so 2θ = 32.46° and sin θ/λ = 0.1814 per Å. Each element's sum is over its atoms in the calculated cell of 45, and holds their phases and thermal factors.

| Element | f (electrons) | Sum, real part | Imaginary part |
| --- | --- | --- | --- |
| O | 5.94 | 0.251 | 7.004 |
| Ti | 16.62 | −1.890 | −8.660 |
| Sr | 30.80 | −0.889 | −4.823 |
| Hg | 69.60 | −0.439 | −2.897 |
| Pb | 71.01 | −0.240 | −0.940 |

Adding f times each sum gives |F| = 529.7 electrons. The line's strength is |F|² times the number of equivalent reflections, 2, times the Lorentz and polarisation factor (1 + cos²2θ)/(sin²θ·cos θ) = 22.8. Neutrons have the same form without the factor 1 + cos²2θ.

### Lines

From 2θ = 3.1° to 70°, 141 distinct reflections reach 1% of the strongest for X-rays or for neutrons. Reflections that overlap are listed apart.

| h k l | d (Å) | 2θ (°) | Equivalents | X-ray F (electrons) | X-ray strength (strongest = 100) | Neutron F (fm) | Neutron strength (strongest = 100) |
| --- | --- | --- | --- | --- | --- | --- | --- |
| 0 0 1 | 11.7458 | 7.52 | 2 | 90.6 | 59.2 | 12.6 | 6.2 |
| 0 1 0 | 8.2308 | 10.74 | 2 | 74.3 | 19.4 | 7.2 | 1.0 |
| 0 1 1 | 6.7764 | 13.05 | 2 | 67.5 | 10.8 | 5.7 | 0.4 |
| 0 1 −1 | 6.7053 | 13.19 | 2 | 39.8 | 3.7 | 1.2 | 0.0 |
| 0 0 2 | 5.8729 | 15.07 | 2 | 54.1 | 5.2 | 7.7 | 0.6 |
| 1 0 0 | 5.2298 | 16.94 | 2 | 49.2 | 3.4 | 7.7 | 0.5 |
| 1 1 0 | 5.2295 | 16.94 | 2 | 52.2 | 3.8 | 7.2 | 0.4 |
| 0 1 2 | 4.8063 | 18.45 | 2 | 43.6 | 2.2 | 2.5 | 0.0 |
| 1 1 1 | 4.7861 | 18.52 | 2 | 42.3 | 2.1 | 1.3 | 0.0 |
| 1 0 −1 | 4.7816 | 18.54 | 2 | 40.9 | 1.9 | 2.6 | 0.0 |
| 1 0 1 | 4.7736 | 18.57 | 2 | 102.8 | 12.2 | 16.5 | 1.8 |
| 1 1 −1 | 4.7688 | 18.59 | 2 | 92.0 | 9.7 | 15.3 | 1.5 |
| 0 1 −2 | 4.7555 | 18.64 | 2 | 46.6 | 2.5 | 7.1 | 0.3 |
| 0 2 0 | 4.1154 | 21.58 | 2 | 84.8 | 6.1 | 11.2 | 0.6 |
| 0 0 3 | 3.9153 | 22.69 | 2 | 37.7 | 1.1 | 2.0 | 0.0 |
| 1 1 2 | 3.9151 | 22.69 | 2 | 70.6 | 3.8 | 7.6 | 0.3 |
| 1 0 −2 | 3.9100 | 22.72 | 2 | 67.7 | 3.5 | 7.1 | 0.2 |
| 1 0 2 | 3.9013 | 22.78 | 2 | 241.4 | 44.1 | 68.6 | 20.7 |
| 0 2 1 | 3.8976 | 22.80 | 2 | 237.4 | 42.5 | 64.6 | 18.4 |
| 1 1 −2 | 3.8961 | 22.81 | 2 | 242.5 | 44.3 | 69.0 | 21.0 |
| 1 −1 0 | 3.8901 | 22.84 | 2 | 47.1 | 1.7 | 5.8 | 0.1 |
| 1 2 0 | 3.8898 | 22.84 | 2 | 53.0 | 2.1 | 6.4 | 0.2 |
| 0 2 −1 | 3.8704 | 22.96 | 2 | 51.6 | 2.0 | 7.1 | 0.2 |
| 1 2 1 | 3.7025 | 24.02 | 2 | 44.7 | 1.4 | 7.5 | 0.2 |
| −1 1 1 | 3.7006 | 24.03 | 2 | 56.6 | 2.2 | 7.9 | 0.3 |
| 1 −1 1 | 3.6852 | 24.13 | 2 | 61.0 | 2.5 | 4.5 | 0.1 |
| 1 2 −1 | 3.6828 | 24.15 | 2 | 51.3 | 1.8 | 3.3 | 0.0 |
| 0 1 3 | 3.5511 | 25.06 | 2 | 45.1 | 1.3 | 7.4 | 0.2 |
| 0 1 −3 | 3.5204 | 25.28 | 2 | 103.8 | 6.5 | 21.3 | 1.6 |
| 0 2 2 | 3.3882 | 26.28 | 2 | 90.4 | 4.6 | 19.1 | 1.2 |
| 0 2 −2 | 3.3527 | 26.57 | 2 | 44.3 | 1.1 | 2.9 | 0.0 |
| 1 2 2 | 3.2564 | 27.37 | 2 | 92.3 | 4.4 | 17.2 | 0.9 |
| −1 1 2 | 3.2536 | 27.39 | 2 | 78.1 | 3.1 | 15.5 | 0.7 |
| 1 −1 2 | 3.2328 | 27.57 | 2 | 65.0 | 2.1 | 9.0 | 0.2 |
| 1 2 −2 | 3.2297 | 27.60 | 2 | 63.2 | 2.0 | 7.0 | 0.1 |
| 1 1 3 | 3.1416 | 28.39 | 2 | 66.3 | 2.1 | 7.8 | 0.2 |
| 1 0 −3 | 3.1376 | 28.42 | 2 | 73.8 | 2.6 | 8.9 | 0.2 |
| 1 0 3 | 3.1309 | 28.49 | 2 | 76.8 | 2.8 | 18.7 | 1.0 |
| 1 1 −3 | 3.1269 | 28.52 | 2 | 88.1 | 3.6 | 19.4 | 1.1 |
| 0 0 4 | 2.9365 | 30.42 | 2 | 65.8 | 1.8 | 15.9 | 0.6 |
| 0 2 3 | 2.8527 | 31.33 | 2 | 53.1 | 1.1 | 11.3 | 0.3 |
| 1 −2 0 | 2.8271 | 31.62 | 2 | 109.5 | 4.5 | 18.0 | 0.8 |
| 1 3 0 | 2.8269 | 31.63 | 2 | 83.8 | 2.6 | 12.9 | 0.4 |
| 0 2 −3 | 2.8209 | 31.69 | 2 | 60.3 | 1.4 | 2.5 | 0.0 |
| 0 1 4 | 2.7756 | 32.23 | 2 | 95.8 | 3.3 | 16.4 | 0.6 |
| 1 2 3 | 2.7719 | 32.27 | 2 | 520.0 | 97.6 | 9.2 | 0.2 |
| −1 1 3 | 2.7692 | 32.30 | 2 | 518.5 | 96.8 | 3.3 | 0.0 |
| 2 1 0 | 2.7577 | 32.44 | 2 | 528.6 | 99.7 | 10.2 | 0.2 |
| 0 1 −4 | 2.7559 | 32.46 | 2 | 529.7 | 100.0 | 10.9 | 0.3 |
| 1 3 1 | 2.7549 | 32.47 | 2 | 61.0 | 1.3 | 18.1 | 0.7 |
| 1 −2 1 | 2.7430 | 32.62 | 2 | 508.2 | 91.1 | 10.6 | 0.3 |
| 1 3 −1 | 2.7420 | 32.63 | 2 | 508.7 | 91.2 | 12.8 | 0.4 |
| 2 1 1 | 2.6855 | 33.34 | 2 | 79.9 | 2.1 | 19.4 | 0.8 |
| 2 1 −1 | 2.6839 | 33.36 | 2 | 101.0 | 3.4 | 19.8 | 0.8 |
| 0 3 1 | 2.6784 | 33.43 | 2 | 65.4 | 1.4 | 6.5 | 0.1 |
| 2 0 0 | 2.6149 | 34.27 | 2 | 61.4 | 1.2 | 10.9 | 0.2 |
| 2 2 0 | 2.6148 | 34.27 | 2 | 68.1 | 1.5 | 6.9 | 0.1 |
| 1 1 −4 | 2.5551 | 35.09 | 2 | 61.5 | 1.1 | 20.6 | 0.8 |
| 2 0 −1 | 2.5536 | 35.11 | 2 | 72.3 | 1.6 | 17.8 | 0.6 |
| 1 3 −2 | 2.5369 | 35.35 | 2 | 65.5 | 1.3 | 3.6 | 0.0 |
| 2 1 2 | 2.4975 | 35.93 | 2 | 42.6 | 0.5 | 32.6 | 2.0 |
| 2 1 −2 | 2.4949 | 35.97 | 2 | 60.8 | 1.1 | 34.2 | 2.2 |
| 0 3 −2 | 2.4751 | 36.27 | 2 | 75.1 | 1.6 | 8.4 | 0.1 |
| 2 2 2 | 2.3931 | 37.55 | 2 | 56.7 | 0.8 | 34.0 | 2.0 |
| 2 0 −2 | 2.3908 | 37.59 | 2 | 50.0 | 0.6 | 33.1 | 1.9 |
| 2 2 −2 | 2.3844 | 37.70 | 2 | 69.5 | 1.2 | 27.5 | 1.3 |
| 0 2 −4 | 2.3778 | 37.81 | 2 | 66.6 | 1.1 | 4.9 | 0.0 |
| 1 2 4 | 2.3538 | 38.21 | 2 | 74.0 | 1.4 | 9.9 | 0.2 |
| −1 1 4 | 2.3516 | 38.24 | 2 | 89.0 | 2.0 | 12.6 | 0.3 |
| 1 −1 4 | 2.3359 | 38.51 | 2 | 22.8 | 0.1 | 38.0 | 2.4 |
| 1 2 −4 | 2.3336 | 38.55 | 2 | 72.0 | 1.3 | 41.4 | 2.8 |
| 2 3 0 | 2.2908 | 39.30 | 2 | 76.3 | 1.4 | 3.2 | 0.0 |
| 1 −2 3 | 2.2824 | 39.45 | 2 | 73.6 | 1.3 | 29.8 | 1.4 |
| 0 1 5 | 2.2657 | 39.75 | 2 | 392.4 | 35.2 | 253.9 | 100.0 |
| 2 1 3 | 2.2561 | 39.93 | 2 | 56.5 | 0.7 | 30.0 | 1.4 |
| 0 1 −5 | 2.2523 | 40.00 | 2 | 73.9 | 1.2 | 16.3 | 0.4 |
| 2 3 1 | 2.2516 | 40.01 | 2 | 381.8 | 32.8 | 241.8 | 89.7 |
| −2 1 1 | 2.2508 | 40.03 | 2 | 381.1 | 32.7 | 241.5 | 89.4 |
| 0 3 −3 | 2.2351 | 40.32 | 2 | 378.8 | 31.8 | 238.5 | 86.0 |
| 2 2 3 | 2.1794 | 41.40 | 2 | 63.4 | 0.8 | 36.8 | 2.0 |
| 2 0 −3 | 2.1768 | 41.45 | 2 | 21.6 | 0.1 | 31.0 | 1.4 |
| 2 0 3 | 2.1723 | 41.54 | 2 | 90.4 | 1.7 | 5.1 | 0.0 |
| −2 1 2 | 2.1380 | 42.24 | 2 | 74.1 | 1.1 | 14.1 | 0.3 |
| 1 4 −1 | 2.1233 | 42.54 | 2 | 76.4 | 1.1 | 10.1 | 0.1 |
| 1 −1 5 | 2.0048 | 45.19 | 2 | 94.5 | 1.5 | 17.6 | 0.4 |
| 1 2 −5 | 2.0030 | 45.23 | 2 | 82.0 | 1.2 | 13.4 | 0.2 |
| 2 2 4 | 1.9575 | 46.35 | 2 | 93.4 | 1.4 | 18.2 | 0.4 |
| 2 0 −4 | 1.9550 | 46.41 | 2 | 79.6 | 1.0 | 16.7 | 0.3 |
| 2 0 4 | 1.9507 | 46.52 | 2 | 598.0 | 57.4 | 172.8 | 35.2 |
| 0 4 2 | 1.9488 | 46.57 | 2 | 614.6 | 60.5 | 187.2 | 41.2 |
| 2 2 −4 | 1.9481 | 46.58 | 2 | 600.2 | 57.7 | 172.4 | 34.9 |
| 2 4 0 | 1.9449 | 46.66 | 2 | 40.7 | 0.3 | 29.6 | 1.0 |
| 2 −2 1 | 1.9168 | 47.39 | 2 | 59.6 | 0.5 | 34.2 | 1.3 |
| 2 4 −1 | 1.9160 | 47.41 | 2 | 37.5 | 0.2 | 33.3 | 1.3 |
| 1 −3 3 | 1.8857 | 48.22 | 2 | 57.0 | 0.5 | 39.4 | 1.7 |
| 1 4 −3 | 1.8848 | 48.25 | 2 | 28.7 | 0.1 | 38.4 | 1.6 |
| 2 −2 2 | 1.8426 | 49.42 | 2 | 105.1 | 1.5 | 33.6 | 1.2 |
| 2 4 −2 | 1.8414 | 49.46 | 2 | 92.7 | 1.2 | 34.2 | 1.2 |
| 1 1 6 | 1.8363 | 49.60 | 2 | 88.6 | 1.1 | 19.8 | 0.4 |
| 3 1 1 | 1.8054 | 50.51 | 2 | 94.7 | 1.2 | 23.7 | 0.6 |
| 2 2 5 | 1.7517 | 52.17 | 2 | 211.8 | 5.6 | 73.5 | 5.2 |
| 1 4 4 | 1.7507 | 52.21 | 2 | 200.3 | 5.0 | 55.1 | 2.9 |
| −1 3 4 | 1.7499 | 52.23 | 2 | 201.8 | 5.0 | 59.1 | 3.4 |
| 2 0 −5 | 1.7495 | 52.25 | 2 | 213.8 | 5.6 | 73.6 | 5.2 |
| 3 1 2 | 1.7447 | 52.40 | 2 | 196.9 | 4.7 | 52.4 | 2.6 |
| 1 −1 6 | 1.7438 | 52.43 | 2 | 194.1 | 4.6 | 50.3 | 2.4 |
| 3 2 −2 | 1.7433 | 52.45 | 2 | 195.8 | 4.7 | 48.3 | 2.2 |
| 1 2 −6 | 1.7424 | 52.47 | 2 | 194.0 | 4.6 | 48.4 | 2.3 |
| 2 −2 3 | 1.7371 | 52.65 | 2 | 220.2 | 5.9 | 81.9 | 6.4 |
| 1 −4 0 | 1.7361 | 52.68 | 2 | 214.9 | 5.6 | 72.7 | 5.1 |
| 1 5 0 | 1.7361 | 52.68 | 2 | 216.2 | 5.7 | 73.9 | 5.2 |
| 2 4 −3 | 1.7357 | 52.69 | 2 | 224.3 | 6.1 | 84.9 | 6.9 |
| 1 −3 4 | 1.7336 | 52.76 | 2 | 103.2 | 1.3 | 28.7 | 0.8 |
| 1 4 −4 | 1.7327 | 52.79 | 2 | 94.5 | 1.1 | 27.3 | 0.7 |
| 0 5 −1 | 1.6277 | 56.49 | 2 | 107.6 | 1.2 | 41.0 | 1.4 |
| 3 −1 0 | 1.6052 | 57.35 | 2 | 109.6 | 1.2 | 30.5 | 0.8 |
| 0 3 6 | 1.6021 | 57.48 | 2 | 424.1 | 17.9 | 9.6 | 0.1 |
| 1 1 7 | 1.6000 | 57.56 | 2 | 427.5 | 18.1 | 15.1 | 0.2 |
| 1 0 −7 | 1.5988 | 57.61 | 2 | 430.0 | 18.3 | 19.5 | 0.3 |
| 3 3 3 | 1.5954 | 57.74 | 2 | 422.2 | 17.5 | 8.2 | 0.1 |
| 3 0 −3 | 1.5939 | 57.80 | 2 | 423.6 | 17.6 | 12.4 | 0.1 |
| 2 5 2 | 1.5918 | 57.88 | 2 | 434.2 | 18.4 | 20.6 | 0.3 |
| −2 3 2 | 1.5912 | 57.91 | 2 | 430.6 | 18.1 | 19.0 | 0.3 |
| 3 −1 1 | 1.5895 | 57.97 | 2 | 435.7 | 18.5 | 30.9 | 0.8 |
| 3 4 −1 | 1.5889 | 58.00 | 2 | 440.2 | 18.9 | 32.8 | 0.9 |
| 1 −3 5 | 1.5836 | 58.21 | 2 | 430.3 | 17.9 | 20.5 | 0.3 |
| 1 4 −5 | 1.5827 | 58.25 | 2 | 433.1 | 18.1 | 20.9 | 0.4 |
| 0 5 −2 | 1.5805 | 58.34 | 2 | 443.4 | 18.9 | 35.0 | 1.0 |
| 3 −1 2 | 1.5467 | 59.74 | 2 | 73.1 | 0.5 | 37.1 | 1.1 |
| 3 4 −2 | 1.5457 | 59.78 | 2 | 92.8 | 0.8 | 39.6 | 1.2 |
| 0 4 −6 | 1.4104 | 66.21 | 2 | 102.9 | 0.8 | 46.1 | 1.4 |
| 1 −5 2 | 1.3991 | 66.81 | 2 | 30.6 | 0.1 | 46.6 | 1.4 |
| 1 6 −2 | 1.3989 | 66.83 | 2 | 54.7 | 0.2 | 45.8 | 1.4 |
| 2 4 6 | 1.3859 | 67.53 | 2 | 479.4 | 16.0 | 167.8 | 18.5 |
| −2 2 6 | 1.3846 | 67.60 | 2 | 479.4 | 16.0 | 166.5 | 18.2 |
| 4 2 0 | 1.3788 | 67.93 | 2 | 457.1 | 14.4 | 132.8 | 11.5 |
| 0 2 −8 | 1.3780 | 67.97 | 2 | 466.2 | 14.9 | 147.2 | 14.1 |
| 2 −4 2 | 1.3715 | 68.34 | 2 | 468.5 | 14.9 | 149.1 | 14.4 |
| 2 6 −2 | 1.3710 | 68.37 | 2 | 472.9 | 15.2 | 149.7 | 14.5 |
| 4 1 1 | 1.3508 | 69.54 | 2 | 56.1 | 0.2 | 39.8 | 1.0 |
| 4 3 −1 | 1.3504 | 69.56 | 2 | 55.0 | 0.2 | 41.1 | 1.1 |

## Ordering F3-1

DFT's static cell, in P1, has a = 5.498, b = 8.649 and c = 11.746 Å, with α = 89.3°, β = 90.0° and γ = 71.5°. The thermal strain comes from the learned potential's phonons in twelve strained cells. To first order it is the elastic compliance times Σ E·γ/V, where E is a mode's energy with its zero-point part, γ its Grüneisen tensor and V the volume. At 300 K that gives 0.33%, 0.32% and 0.10% along a, b and c. The cell then has a = 5.516, b = 8.676 and c = 11.758 Å, with α = 89.4°, β = 90.0° and γ = 71.5°, which is 0.8% larger in volume. The fractional coordinates are left as DFT's.

### Thermal motion

An atom of mass m has U = Σ E·e·e*/(m·ω²), averaged over the mesh's wave vectors and summed over the branches, where E is a mode's energy with its zero-point part and e the atom's part of its eigenvector. These come from the learned potential's harmonic phonons, on a mesh of 10×6×4. A finite mesh misses a little of the longest waves' motion. At 300 K the distinct sites have the following, in Å², with B = 8π²U for the mean.

| Element and Wyckoff letter | x | y | z | Least U | Middle | Greatest | Mean U | B |
| --- | --- | --- | --- | --- | --- | --- | --- | --- |
| O a | 0.5731 | 0.5622 | 0.8425 | 0.0040 | 0.0074 | 0.0109 | 0.0075 | 0.59 |
| O a | 0.4185 | 0.2846 | 0.8928 | 0.0037 | 0.0084 | 0.0122 | 0.0081 | 0.64 |
| O a | 0.8807 | 0.0262 | 0.9326 | 0.0037 | 0.0070 | 0.0085 | 0.0064 | 0.51 |
| O a | 0.9723 | 0.6860 | 0.5971 | 0.0034 | 0.0076 | 0.0084 | 0.0065 | 0.51 |
| O a | 0.8842 | 0.4063 | 0.6590 | 0.0033 | 0.0088 | 0.0099 | 0.0073 | 0.58 |
| O a | 0.7661 | 0.1325 | 0.7195 | 0.0035 | 0.0073 | 0.0091 | 0.0066 | 0.52 |
| O a | 0.4685 | 0.8011 | 0.4078 | 0.0036 | 0.0071 | 0.0093 | 0.0067 | 0.53 |
| O a | 0.3490 | 0.5172 | 0.4488 | 0.0034 | 0.0095 | 0.0114 | 0.0081 | 0.64 |
| O a | 0.7127 | 0.2294 | 0.4991 | 0.0036 | 0.0074 | 0.0102 | 0.0071 | 0.56 |
| O a | 0.2094 | 0.2442 | 0.4903 | 0.0039 | 0.0083 | 0.0089 | 0.0070 | 0.55 |
| O a | 0.1025 | 0.9615 | 0.5561 | 0.0033 | 0.0091 | 0.0092 | 0.0072 | 0.57 |
| O a | 0.4736 | 0.6821 | 0.6245 | 0.0035 | 0.0081 | 0.0088 | 0.0068 | 0.54 |
| O a | 0.7304 | 0.3356 | 0.2885 | 0.0038 | 0.0068 | 0.0086 | 0.0064 | 0.51 |
| O a | 0.5216 | 0.0810 | 0.3229 | 0.0036 | 0.0085 | 0.0146 | 0.0089 | 0.70 |
| O a | 0.9487 | 0.8045 | 0.3763 | 0.0042 | 0.0070 | 0.0110 | 0.0074 | 0.58 |
| O a | 0.0112 | 0.5053 | 0.0323 | 0.0042 | 0.0068 | 0.0080 | 0.0063 | 0.50 |
| O a | 0.0728 | 0.1802 | 0.1117 | 0.0044 | 0.0076 | 0.0101 | 0.0074 | 0.58 |
| O a | 0.3257 | 0.8645 | 0.1907 | 0.0041 | 0.0075 | 0.0081 | 0.0066 | 0.52 |
| O a | 0.8193 | 0.9408 | 0.1511 | 0.0041 | 0.0074 | 0.0124 | 0.0080 | 0.63 |
| O a | 0.7570 | 0.6301 | 0.2260 | 0.0035 | 0.0112 | 0.0129 | 0.0092 | 0.73 |
| O a | 0.1997 | 0.3983 | 0.2593 | 0.0042 | 0.0073 | 0.0123 | 0.0079 | 0.63 |
| O a | 0.4152 | 0.9708 | 0.9603 | 0.0042 | 0.0077 | 0.0105 | 0.0075 | 0.59 |
| O a | 0.2188 | 0.7366 | 0.9962 | 0.0037 | 0.0096 | 0.0122 | 0.0085 | 0.67 |
| O a | 0.5771 | 0.4244 | 0.0677 | 0.0041 | 0.0068 | 0.0111 | 0.0073 | 0.58 |
| O a | 0.2784 | 0.1198 | 0.7222 | 0.0039 | 0.0080 | 0.0087 | 0.0069 | 0.54 |
| O a | 0.6827 | 0.8488 | 0.7718 | 0.0034 | 0.0087 | 0.0096 | 0.0072 | 0.57 |
| O a | 0.0869 | 0.5695 | 0.8148 | 0.0035 | 0.0066 | 0.0094 | 0.0065 | 0.51 |
| Ti a | 0.2315 | 0.7387 | 0.5068 | 0.0037 | 0.0038 | 0.0056 | 0.0044 | 0.35 |
| Ti a | 0.6586 | 0.8510 | 0.2845 | 0.0036 | 0.0045 | 0.0056 | 0.0046 | 0.36 |
| Ti a | 0.1040 | 0.9618 | 0.0646 | 0.0041 | 0.0044 | 0.0060 | 0.0048 | 0.38 |
| Ti a | 0.8790 | 0.4172 | 0.1721 | 0.0032 | 0.0047 | 0.0054 | 0.0044 | 0.35 |
| Ti a | 0.3277 | 0.5259 | 0.9480 | 0.0035 | 0.0044 | 0.0048 | 0.0042 | 0.33 |
| Ti a | 0.7898 | 0.6316 | 0.7244 | 0.0034 | 0.0038 | 0.0063 | 0.0045 | 0.35 |
| Ti a | 0.5757 | 0.0717 | 0.8438 | 0.0034 | 0.0047 | 0.0053 | 0.0045 | 0.35 |
| Ti a | 0.0033 | 0.1829 | 0.6187 | 0.0033 | 0.0035 | 0.0046 | 0.0038 | 0.30 |
| Ti a | 0.4518 | 0.2962 | 0.3930 | 0.0033 | 0.0038 | 0.0043 | 0.0038 | 0.30 |
| Sr a | 0.3976 | 0.4023 | 0.6690 | 0.0053 | 0.0061 | 0.0074 | 0.0063 | 0.50 |
| Sr a | 0.8388 | 0.5183 | 0.4458 | 0.0052 | 0.0056 | 0.0082 | 0.0063 | 0.50 |
| Sr a | 0.0570 | 0.0673 | 0.3399 | 0.0047 | 0.0058 | 0.0066 | 0.0057 | 0.45 |
| Sr a | 0.1814 | 0.8510 | 0.7835 | 0.0053 | 0.0056 | 0.0079 | 0.0063 | 0.50 |
| Sr a | 0.6129 | 0.9639 | 0.5622 | 0.0051 | 0.0059 | 0.0064 | 0.0058 | 0.46 |
| Hg a | 0.2729 | 0.6285 | 0.2257 | 0.0044 | 0.0091 | 0.0105 | 0.0080 | 0.63 |
| Hg a | 0.4965 | 0.1879 | 0.1165 | 0.0063 | 0.0082 | 0.0127 | 0.0090 | 0.71 |
| Hg a | 0.7161 | 0.7419 | 0.0025 | 0.0045 | 0.0095 | 0.0111 | 0.0084 | 0.66 |
| Pb a | 0.9439 | 0.3085 | 0.8963 | 0.0070 | 0.0091 | 0.0111 | 0.0091 | 0.72 |

| T (K) | Mean U of O | Mean U of Ti | Mean U of Sr | Mean U of Hg | Mean U of Pb |
| --- | --- | --- | --- | --- | --- |
| 0 | 0.0034 | 0.0015 | 0.0016 | 0.0012 | 0.0013 |
| 100 | 0.0040 | 0.0020 | 0.0024 | 0.0030 | 0.0032 |
| 200 | 0.0055 | 0.0031 | 0.0042 | 0.0057 | 0.0061 |
| 300 | 0.0073 | 0.0043 | 0.0061 | 0.0085 | 0.0091 |
| 400 | 0.0093 | 0.0056 | 0.0080 | 0.0112 | 0.0121 |
| 600 | 0.0134 | 0.0083 | 0.0119 | 0.0168 | 0.0181 |
| 900 | 0.0198 | 0.0123 | 0.0178 | 0.0252 | 0.0271 |

### The strongest X-ray line, worked through

For 0 0 1, d = 11.7575 Å, so 2θ = 7.51° and sin θ/λ = 0.0425 per Å. Each element's sum is over its atoms in the calculated cell of 45, and holds their phases and thermal factors.

| Element | f (electrons) | Sum, real part | Imaginary part |
| --- | --- | --- | --- |
| O | 7.85 | −0.116 | 0.009 |
| Ti | 21.39 | 0.000 | 0.017 |
| Sr | 37.12 | −2.678 | −1.053 |
| Hg | 79.19 | 1.893 | 1.670 |
| Pb | 81.08 | 0.794 | −0.606 |

Adding f times each sum gives |F| = 122.4 electrons. The line's strength is |F|² times the number of equivalent reflections, 2, times the Lorentz and polarisation factor (1 + cos²2θ)/(sin²θ·cos θ) = 463.0. Neutrons have the same form without the factor 1 + cos²2θ.

### Lines

From 2θ = 3.1° to 70°, 131 distinct reflections reach 1% of the strongest for X-rays or for neutrons. Reflections that overlap are listed apart.

| h k l | d (Å) | 2θ (°) | Equivalents | X-ray F (electrons) | X-ray strength (strongest = 100) | Neutron F (fm) | Neutron strength (strongest = 100) |
| --- | --- | --- | --- | --- | --- | --- | --- |
| 0 0 1 | 11.7575 | 7.51 | 2 | 122.4 | 100.0 | 14.5 | 8.3 |
| 0 1 0 | 8.2260 | 10.75 | 2 | 33.3 | 3.6 | 5.1 | 0.5 |
| 0 1 −1 | 6.7062 | 13.19 | 2 | 44.5 | 4.2 | 2.5 | 0.1 |
| 0 1 2 | 4.8075 | 18.44 | 2 | 40.2 | 1.8 | 2.2 | 0.0 |
| 1 1 1 | 4.7855 | 18.53 | 2 | 42.7 | 2.0 | 2.5 | 0.0 |
| 1 0 −1 | 4.7843 | 18.53 | 2 | 45.1 | 2.2 | 3.1 | 0.1 |
| 1 0 1 | 4.7737 | 18.57 | 2 | 119.6 | 15.2 | 15.7 | 1.6 |
| 1 1 −1 | 4.7717 | 18.58 | 2 | 125.9 | 16.9 | 17.8 | 2.1 |
| 0 2 0 | 4.1130 | 21.59 | 2 | 105.1 | 8.6 | 12.2 | 0.7 |
| 0 0 3 | 3.9192 | 22.67 | 2 | 48.2 | 1.6 | 4.5 | 0.1 |
| 1 1 2 | 3.9151 | 22.69 | 2 | 38.1 | 1.0 | 5.9 | 0.2 |
| 1 0 2 | 3.9019 | 22.77 | 2 | 242.5 | 41.1 | 68.9 | 20.9 |
| 1 1 −2 | 3.9000 | 22.78 | 2 | 242.3 | 41.0 | 68.6 | 20.7 |
| 0 2 1 | 3.8955 | 22.81 | 2 | 236.8 | 39.0 | 64.6 | 18.3 |
| 1 −1 0 | 3.8895 | 22.85 | 2 | 48.9 | 1.7 | 5.6 | 0.1 |
| 0 1 −3 | 3.5234 | 25.26 | 2 | 123.1 | 8.5 | 21.2 | 1.6 |
| 0 2 2 | 3.3873 | 26.29 | 2 | 133.1 | 9.2 | 22.3 | 1.7 |
| 1 2 2 | 3.2555 | 27.37 | 2 | 95.0 | 4.3 | 15.8 | 0.8 |
| −1 1 2 | 3.2548 | 27.38 | 2 | 116.9 | 6.5 | 16.2 | 0.8 |
| 1 0 3 | 3.1319 | 28.48 | 2 | 123.1 | 6.6 | 23.1 | 1.5 |
| 1 1 −3 | 3.1305 | 28.49 | 2 | 117.1 | 6.0 | 20.8 | 1.2 |
| 1 −2 0 | 2.8261 | 31.63 | 2 | 113.9 | 4.5 | 17.6 | 0.7 |
| 1 3 0 | 2.8257 | 31.64 | 2 | 133.6 | 6.2 | 18.6 | 0.8 |
| 0 1 4 | 2.7775 | 32.20 | 2 | 105.0 | 3.7 | 18.4 | 0.8 |
| 1 2 3 | 2.7716 | 32.27 | 2 | 519.8 | 90.1 | 10.1 | 0.2 |
| −1 1 3 | 2.7709 | 32.28 | 2 | 518.4 | 89.6 | 3.7 | 0.0 |
| 0 1 −4 | 2.7585 | 32.43 | 2 | 530.4 | 92.8 | 10.8 | 0.3 |
| 2 1 0 | 2.7582 | 32.43 | 2 | 529.7 | 92.6 | 10.4 | 0.2 |
| 1 −1 3 | 2.7507 | 32.53 | 2 | 60.2 | 1.2 | 20.7 | 1.0 |
| 1 −2 1 | 2.7422 | 32.63 | 2 | 508.9 | 84.3 | 11.5 | 0.3 |
| 1 3 −1 | 2.7416 | 32.64 | 2 | 508.4 | 84.1 | 11.8 | 0.3 |
| 2 1 1 | 2.6856 | 33.34 | 2 | 134.5 | 5.6 | 22.0 | 1.0 |
| 2 1 −1 | 2.6851 | 33.34 | 2 | 99.6 | 3.1 | 21.6 | 1.0 |
| 1 −2 2 | 2.5381 | 35.34 | 2 | 99.9 | 2.7 | 4.6 | 0.0 |
| 1 3 −2 | 2.5374 | 35.35 | 2 | 76.7 | 1.6 | 1.3 | 0.0 |
| 2 1 2 | 2.4975 | 35.93 | 2 | 18.4 | 0.1 | 33.4 | 2.1 |
| 2 1 −2 | 2.4966 | 35.94 | 2 | 37.6 | 0.4 | 33.9 | 2.1 |
| 0 3 −2 | 2.4748 | 36.27 | 2 | 102.6 | 2.7 | 4.8 | 0.0 |
| 2 2 2 | 2.3928 | 37.56 | 2 | 8.9 | 0.0 | 30.3 | 1.6 |
| 2 0 −2 | 2.3921 | 37.57 | 2 | 63.3 | 1.0 | 32.9 | 1.9 |
| 2 2 −2 | 2.3859 | 37.67 | 2 | 50.3 | 0.6 | 26.1 | 1.2 |
| 1 2 4 | 2.3540 | 38.20 | 2 | 124.0 | 3.5 | 16.3 | 0.4 |
| −1 1 4 | 2.3534 | 38.21 | 2 | 107.1 | 2.6 | 15.5 | 0.4 |
| 1 −1 4 | 2.3368 | 38.49 | 2 | 30.6 | 0.2 | 39.3 | 2.5 |
| 1 2 −4 | 2.3360 | 38.51 | 2 | 54.5 | 0.7 | 40.7 | 2.7 |
| 2 −1 0 | 2.2910 | 39.30 | 2 | 96.1 | 2.0 | 10.5 | 0.2 |
| 2 3 0 | 2.2907 | 39.30 | 2 | 81.4 | 1.4 | 3.1 | 0.0 |
| 1 −2 3 | 2.2825 | 39.45 | 2 | 41.1 | 0.4 | 28.5 | 1.3 |
| 1 3 −3 | 2.2818 | 39.46 | 2 | 23.4 | 0.1 | 27.0 | 1.1 |
| 0 1 5 | 2.2674 | 39.72 | 2 | 391.6 | 32.4 | 254.0 | 100.0 |
| 2 1 3 | 2.2561 | 39.93 | 2 | 74.8 | 1.2 | 29.8 | 1.4 |
| 0 1 −5 | 2.2545 | 39.96 | 2 | 109.0 | 2.5 | 20.4 | 0.6 |
| 2 3 1 | 2.2511 | 40.02 | 2 | 381.2 | 30.2 | 241.7 | 89.4 |
| −2 1 1 | 2.2511 | 40.02 | 2 | 382.2 | 30.4 | 241.6 | 89.3 |
| 0 3 −3 | 2.2354 | 40.31 | 2 | 379.9 | 29.5 | 239.0 | 86.2 |
| 2 2 3 | 2.1792 | 41.40 | 2 | 36.1 | 0.3 | 34.8 | 1.7 |
| 2 0 −3 | 2.1784 | 41.42 | 2 | 23.6 | 0.1 | 32.6 | 1.5 |
| 2 0 3 | 2.1724 | 41.54 | 2 | 72.6 | 1.0 | 5.3 | 0.0 |
| 2 2 −3 | 2.1714 | 41.56 | 2 | 112.5 | 2.4 | 6.6 | 0.1 |
| 2 3 2 | 2.1390 | 42.22 | 2 | 105.3 | 2.0 | 7.1 | 0.1 |
| −2 1 2 | 2.1387 | 42.22 | 2 | 88.7 | 1.5 | 12.9 | 0.2 |
| 0 4 1 | 2.0295 | 44.61 | 2 | 84.4 | 1.2 | 14.2 | 0.3 |
| 1 −1 5 | 2.0058 | 45.17 | 2 | 92.7 | 1.4 | 13.3 | 0.2 |
| 1 2 −5 | 2.0052 | 45.18 | 2 | 104.8 | 1.7 | 16.1 | 0.3 |
| 0 3 −4 | 1.9943 | 45.44 | 2 | 81.8 | 1.0 | 3.0 | 0.0 |
| 2 2 4 | 1.9575 | 46.35 | 2 | 87.2 | 1.1 | 14.9 | 0.3 |
| 2 0 −4 | 1.9568 | 46.37 | 2 | 98.0 | 1.4 | 18.6 | 0.4 |
| 2 0 4 | 1.9510 | 46.51 | 2 | 600.0 | 53.4 | 172.2 | 34.9 |
| 2 2 −4 | 1.9500 | 46.54 | 2 | 601.8 | 53.7 | 173.3 | 35.3 |
| 0 4 2 | 1.9477 | 46.59 | 2 | 612.4 | 55.5 | 187.1 | 41.0 |
| 2 −2 1 | 1.9164 | 47.40 | 2 | 53.7 | 0.4 | 35.6 | 1.4 |
| 2 4 −1 | 1.9159 | 47.41 | 2 | 33.9 | 0.2 | 34.4 | 1.3 |
| 0 1 6 | 1.9109 | 47.55 | 2 | 100.0 | 1.4 | 10.0 | 0.1 |
| 1 −3 3 | 1.8855 | 48.23 | 2 | 53.3 | 0.4 | 41.2 | 1.9 |
| 1 4 −3 | 1.8851 | 48.24 | 2 | 29.8 | 0.1 | 39.2 | 1.7 |
| 2 −2 2 | 1.8423 | 49.43 | 2 | 120.6 | 1.9 | 33.9 | 1.2 |
| 2 4 −2 | 1.8417 | 49.45 | 2 | 128.5 | 2.1 | 37.9 | 1.5 |
| 1 0 −6 | 1.8368 | 49.59 | 2 | 97.4 | 1.2 | 16.2 | 0.3 |
| 0 4 3 | 1.8292 | 49.81 | 2 | 101.2 | 1.3 | 3.6 | 0.0 |
| 3 1 1 | 1.8056 | 50.51 | 2 | 91.4 | 1.0 | 18.3 | 0.3 |
| 3 2 −1 | 1.8053 | 50.52 | 2 | 109.5 | 1.5 | 23.3 | 0.6 |
| 2 2 5 | 1.7519 | 52.17 | 2 | 212.6 | 5.2 | 74.3 | 5.4 |
| 2 0 −5 | 1.7512 | 52.19 | 2 | 213.5 | 5.2 | 73.0 | 5.2 |
| 1 4 4 | 1.7502 | 52.22 | 2 | 197.4 | 4.4 | 55.1 | 2.9 |
| −1 3 4 | 1.7500 | 52.23 | 2 | 201.0 | 4.6 | 60.1 | 3.5 |
| 2 0 5 | 1.7460 | 52.36 | 2 | 102.2 | 1.2 | 3.2 | 0.0 |
| 1 −1 6 | 1.7449 | 52.39 | 2 | 194.4 | 4.3 | 48.2 | 2.2 |
| 3 1 2 | 1.7447 | 52.40 | 2 | 198.9 | 4.5 | 51.8 | 2.6 |
| 1 2 −6 | 1.7444 | 52.41 | 2 | 194.3 | 4.3 | 47.4 | 2.2 |
| 3 2 −2 | 1.7442 | 52.42 | 2 | 198.0 | 4.4 | 49.4 | 2.3 |
| 2 −2 3 | 1.7370 | 52.65 | 2 | 224.0 | 5.6 | 83.2 | 6.6 |
| 2 4 −3 | 1.7363 | 52.67 | 2 | 223.4 | 5.6 | 83.9 | 6.7 |
| 1 −4 0 | 1.7353 | 52.71 | 2 | 214.4 | 5.1 | 72.5 | 5.0 |
| 1 5 0 | 1.7351 | 52.71 | 2 | 214.3 | 5.1 | 74.2 | 5.2 |
| 1 −3 4 | 1.7337 | 52.76 | 2 | 109.4 | 1.3 | 28.2 | 0.8 |
| 1 4 −4 | 1.7333 | 52.77 | 2 | 118.2 | 1.6 | 27.3 | 0.7 |
| −1 4 1 | 1.7192 | 53.24 | 2 | 122.7 | 1.6 | 28.2 | 0.7 |
| 1 5 1 | 1.7191 | 53.24 | 2 | 124.1 | 1.7 | 31.7 | 0.9 |
| 3 0 −2 | 1.6729 | 54.83 | 2 | 109.3 | 1.2 | 9.3 | 0.1 |
| 0 5 −1 | 1.6269 | 56.52 | 2 | 133.0 | 1.7 | 45.3 | 1.7 |
| 3 4 0 | 1.6051 | 57.36 | 2 | 133.3 | 1.6 | 30.9 | 0.8 |
| 0 3 6 | 1.6025 | 57.46 | 2 | 422.2 | 16.4 | 10.4 | 0.1 |
| 1 1 7 | 1.6010 | 57.52 | 2 | 428.7 | 16.8 | 15.8 | 0.2 |
| 1 0 −7 | 1.6006 | 57.53 | 2 | 429.3 | 16.9 | 18.6 | 0.3 |
| 1 4 5 | 1.5997 | 57.57 | 2 | 110.7 | 1.1 | 19.5 | 0.3 |
| −1 3 5 | 1.5995 | 57.58 | 2 | 107.3 | 1.1 | 20.9 | 0.4 |
| 3 3 3 | 1.5952 | 57.75 | 2 | 424.5 | 16.4 | 10.1 | 0.1 |
| 3 0 −3 | 1.5948 | 57.77 | 2 | 424.9 | 16.4 | 12.2 | 0.1 |
| 2 5 2 | 1.5910 | 57.91 | 2 | 431.8 | 16.8 | 19.7 | 0.3 |
| −2 3 2 | 1.5910 | 57.91 | 2 | 431.4 | 16.8 | 19.2 | 0.3 |
| 3 −1 1 | 1.5895 | 57.98 | 2 | 439.8 | 17.4 | 32.3 | 0.9 |
| 3 4 −1 | 1.5891 | 57.99 | 2 | 439.8 | 17.4 | 31.8 | 0.8 |
| 1 −3 5 | 1.5840 | 58.20 | 2 | 433.3 | 16.7 | 21.1 | 0.4 |
| 1 4 −5 | 1.5836 | 58.21 | 2 | 432.5 | 16.7 | 19.2 | 0.3 |
| 0 5 −2 | 1.5799 | 58.36 | 2 | 443.0 | 17.4 | 34.6 | 1.0 |
| 3 −1 2 | 1.5467 | 59.74 | 2 | 125.4 | 1.3 | 41.3 | 1.3 |
| 3 4 −2 | 1.5462 | 59.76 | 2 | 76.6 | 0.5 | 39.3 | 1.2 |
| 2 5 3 | 1.5245 | 60.70 | 2 | 129.8 | 1.4 | 35.3 | 1.0 |
| 3 3 4 | 1.5020 | 61.71 | 2 | 124.0 | 1.2 | 25.5 | 0.5 |
| −2 3 4 | 1.4432 | 64.52 | 2 | 41.8 | 0.1 | 38.0 | 1.0 |
| 0 4 −6 | 1.4111 | 66.17 | 2 | 115.6 | 0.9 | 46.7 | 1.5 |
| 1 −5 2 | 1.3986 | 66.84 | 2 | 35.7 | 0.1 | 46.9 | 1.5 |
| 1 6 −2 | 1.3984 | 66.85 | 2 | 59.3 | 0.2 | 48.8 | 1.6 |
| 2 4 6 | 1.3858 | 67.54 | 2 | 476.8 | 14.6 | 166.6 | 18.2 |
| −2 2 6 | 1.3854 | 67.56 | 2 | 479.0 | 14.8 | 167.0 | 18.3 |
| 0 2 −8 | 1.3793 | 67.90 | 2 | 468.6 | 14.0 | 147.6 | 14.2 |
| 4 2 0 | 1.3791 | 67.91 | 2 | 460.0 | 13.5 | 132.9 | 11.5 |
| 1 −1 8 | 1.3715 | 68.34 | 2 | 36.7 | 0.1 | 39.5 | 1.0 |
| 2 −4 2 | 1.3711 | 68.36 | 2 | 471.1 | 13.9 | 149.3 | 14.4 |
| 2 6 −2 | 1.3708 | 68.38 | 2 | 472.4 | 14.0 | 150.9 | 14.7 |
| 4 3 −1 | 1.3507 | 69.54 | 2 | 69.4 | 0.3 | 40.1 | 1.0 |

## Limits

As a test, six supercells were drawn from the harmonic phonons' own distribution of displacements, with zero-point motion. This is the rms force that the harmonic constants miss in them, as a share of the whole, at the first of 100, 300 and 600 K where it passes 40%. The test's supercell is smaller than the phonons', and has harmonic constants of its own. A large share need not shift an element's mean frequency much.

| T (K) | All atoms of ordering F3-13 | O | Ti | Sr | Hg | Pb |
| --- | --- | --- | --- | --- | --- | --- |
| 600 | 42% | 39% | 47% | 36% | 44% | 56% |

| T (K) | All atoms of ordering F3-1 | O | Ti | Sr | Hg | Pb |
| --- | --- | --- | --- | --- | --- | --- |
| 600 | 44% | 40% | 49% | 37% | 44% | 45% |

Texture, absorption, anomalous scattering and diffuse scattering are left out. Each ordering is periodic, so lines that come only from its order would be weaker, broader or absent in a disordered sample. Neutrons are strongly absorbed by natural Hg, and that absorption is left out. With the force constants interpolated between the supercell's own wave vectors, ordering F3-13 has imaginary modes down to 0.87i THz, which are left out of any sum that meets them. At q = (1/5, 1/5, 2/5) in the conventional cell's reciprocal axes, interpolation gives 0.87i THz, and a supercell that holds that wave vector gives 1.28 THz. So that mode is an artefact of the interpolation. False softness tends to overstate the atoms' thermal motion, and makes other values that hang on the lowest modes less sure. With the force constants interpolated between the supercell's own wave vectors, ordering F3-1 has imaginary modes down to 0.88i THz, which are left out of any sum that meets them. At q = (1/21, 1/7, 1/7) in the conventional cell's reciprocal axes, interpolation gives 0.88i THz, and a supercell that holds that wave vector gives 0.67 THz. So that mode is an artefact of the interpolation. False softness tends to overstate the atoms' thermal motion, and makes other values that hang on the lowest modes less sure. In ordering F3-13 42% of the rms force at 600 K isn't harmonic, so its values at that temperature and above are rough. In ordering F3-1 44% of the rms force at 600 K isn't harmonic, so its values at that temperature and above are rough. No separate long-range electric term is added to the phonons, so the splitting of longitudinal from transverse optical modes is missing at Γ and rough near it.
